# The vibrations of Sr2CdSi6Pb3O18

The nominal charges in Sr2CdSi6Pb3O18 are Sr +2, Cd +2, Si +4, Pb +2 and O -2. These are the harmonic vibrations of its low states, in a learned interatomic potential.

## S1, at 0.0 meV/atom

Harmonic phonons, in a supercell of 120 atoms: the mean frequency is 12.94 THz and the highest 31.68 THz.
This small supercell only interpolates most wave vectors, so imaginary modes in it are weak evidence of instability. They came out at q = (0, 0.5, 0), 0.85i THz (its cell is too large to follow).
The zero-point energy is 80.2 meV/atom. The vibrational free energy is 49.2 meV/atom at 300 K and -158.0 at 900 K, with entropies of 2.43 and 5.21 k per atom.

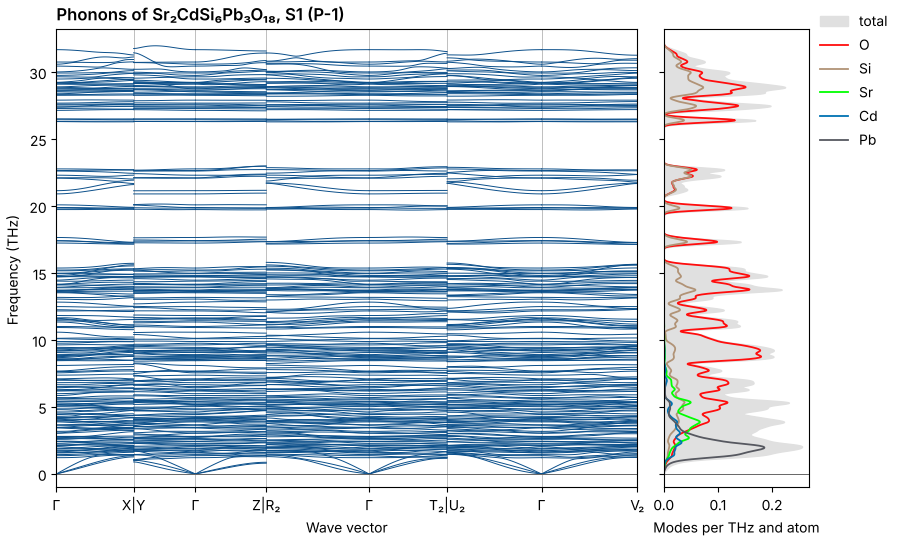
The phonon dispersion of S1, the lowest state, and its density of states by element, from finite displacements in a supercell of 480 atoms in the learned potential, with no splitting of longitudinal and transverse optical modes at Γ. No branch is imaginary. The search's smaller supercell had given 0.85i THz at q = (0, 0.5, 0), which this one doesn't bear out. The top tenth of the frequency range, which ends near 32.0 THz, is 62% O and 38% Si by kinetic energy, and the lowest 15% of the modes are 57% Pb.

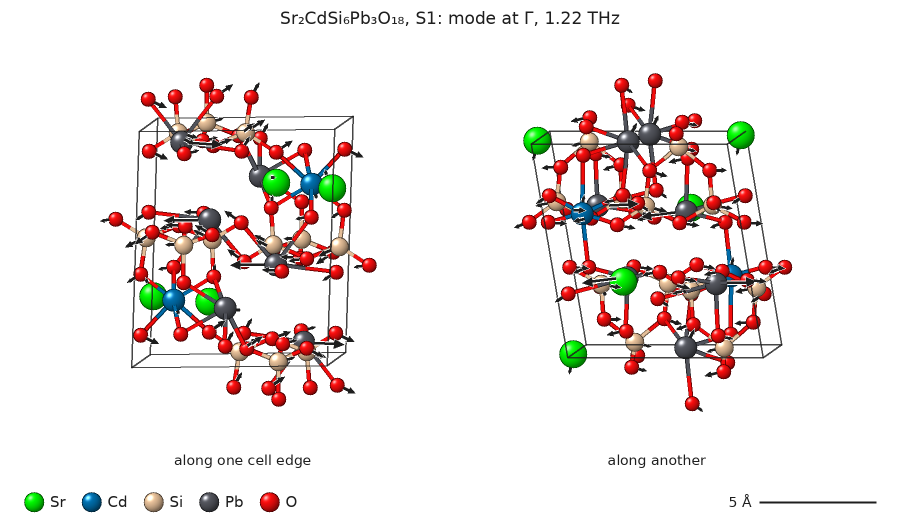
The lowest optical mode at Γ, in S1: 1.22 THz (41 cm⁻¹). By kinetic energy it is 86% Pb. The arrows give the atoms' displacements, much enlarged and seen along two edges of the cell. Those under 15% of the largest are left out.

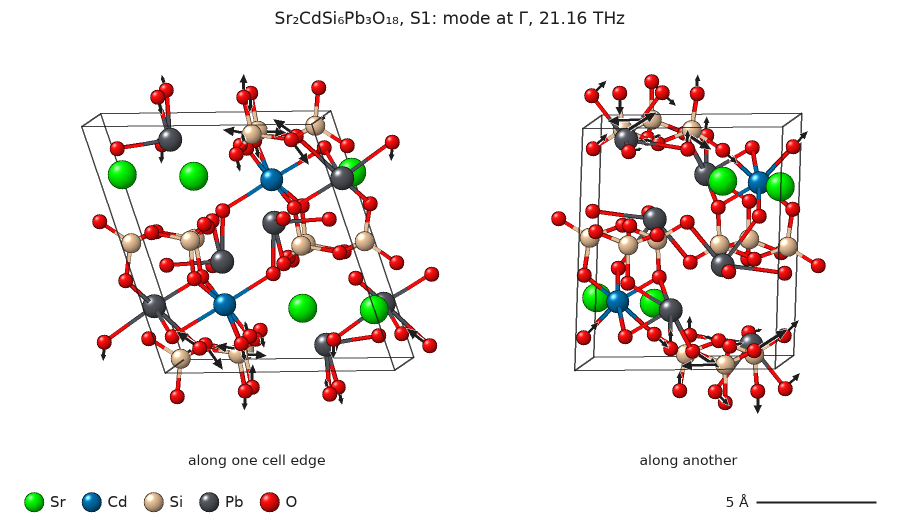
The mode at Γ in which Si carries most of the motion, in S1: 21.16 THz (706 cm⁻¹). By kinetic energy it is 53% Si and 47% O. The arrows give the atoms' displacements, much enlarged and seen along two edges of the cell. Those under 15% of the largest are left out.

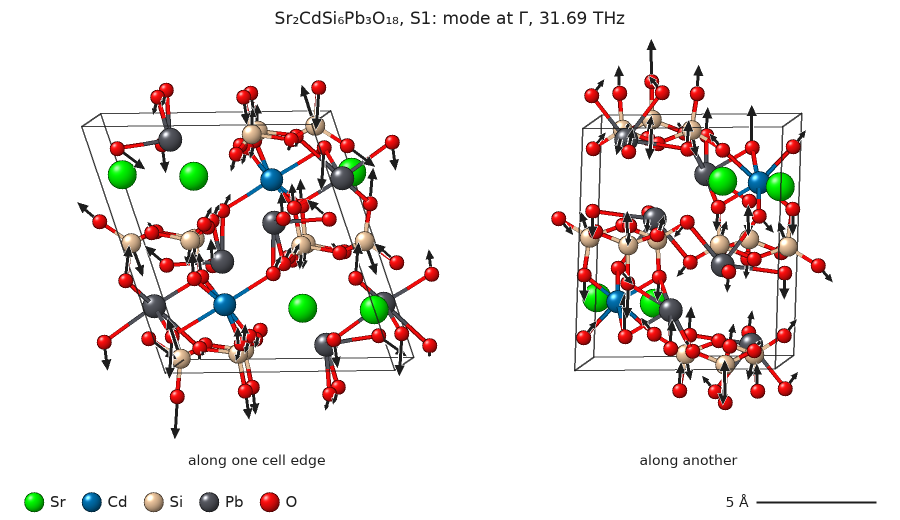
The highest mode at Γ, in S1: 31.69 THz (1057 cm⁻¹). By kinetic energy it is 53% O and 46% Si. The arrows give the atoms' displacements, much enlarged and seen along two edges of the cell. Those under 15% of the largest are left out.

## S37, at +2.7 meV/atom

Harmonic phonons, in a supercell of 120 atoms: the mean frequency is 12.99 THz and the highest 31.76 THz.
This small supercell only interpolates most wave vectors, so imaginary modes in it are weak evidence of instability. They came out at q = (0, 0.5, 0), 1.60i THz (its cell is too large to follow); q = (0, 0.5, 0.5), 0.81i THz (its cell is too large to follow).
On the mesh, 0.3% of the modes came out below 0.3i THz. Imaginary modes count as real in what follows.
The zero-point energy is 80.6 meV/atom. The vibrational free energy is 49.5 meV/atom at 300 K and -157.4 at 900 K, with entropies of 2.43 and 5.21 k per atom.

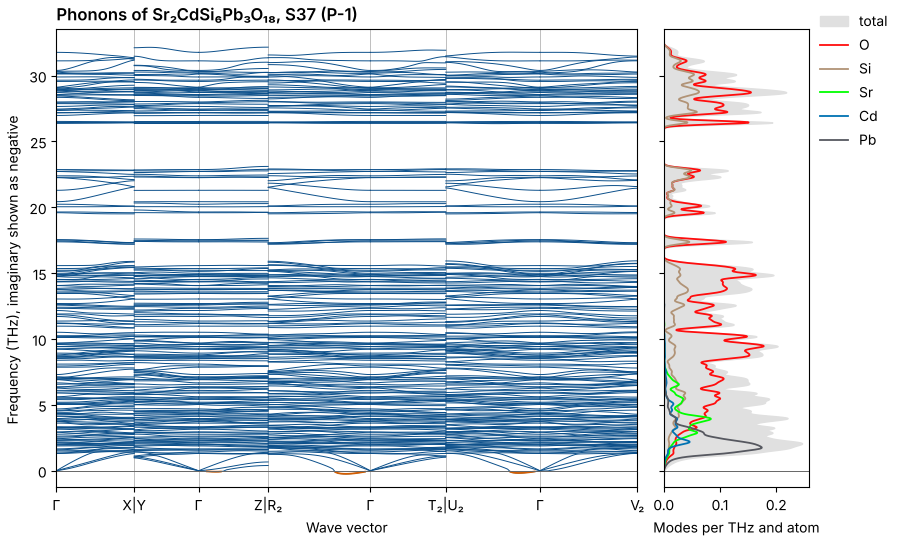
The phonon dispersion of S37, at +2.7 meV/atom, and its density of states by element, from finite displacements in a supercell of 480 atoms in the learned potential, with no splitting of longitudinal and transverse optical modes at Γ. A branch dips to 0.24i THz, but only where it is interpolated: at the wave vectors that the supercell holds, none is imaginary. The search's smaller supercell had given 1.60i THz at q = (0, 0.5, 0), which this one doesn't bear out. The top tenth of the frequency range, which ends near 32.3 THz, is 59% O and 41% Si by kinetic energy, and the lowest 15% of the modes are 57% Pb.

## S42, at +3.1 meV/atom

Harmonic phonons, in a supercell of 90 atoms: the mean frequency is 12.91 THz and the highest 31.71 THz.
This small supercell only interpolates most wave vectors, so imaginary modes in it are weak evidence of instability. They came out at q = (0, 0.5, 0), 1.32i THz; q = (0, 0.5, 0.5), 0.69i THz.
On the mesh, 0.2% of the modes came out below 0.3i THz. Imaginary modes count as real in what follows.
The zero-point energy is 80.1 meV/atom. The vibrational free energy is 48.9 meV/atom at 300 K and -159.0 at 900 K, with entropies of 2.45 and 5.23 k per atom.

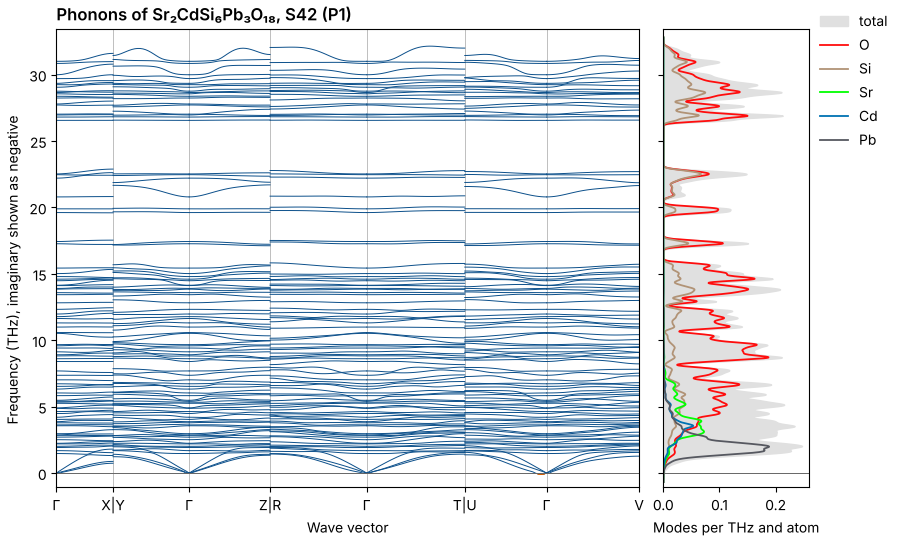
The phonon dispersion of S42, at +3.1 meV/atom, and its density of states by element, from finite displacements in a supercell of 960 atoms in the learned potential, with no splitting of longitudinal and transverse optical modes at Γ. No branch is imaginary by more than 0.1i THz. The search's smaller supercell had given 1.32i THz at q = (0, 0.5, 0), which this one doesn't bear out. The top tenth of the frequency range, which ends near 32.2 THz, is 63% O and 37% Si by kinetic energy, and the lowest 15% of the modes are 56% Pb and 15% Sr.
